# The melt: density, structure, diffusion and viscosity: Ca5Mg4H14S2, polymorph F1

The nominal charges in Ca5Mg4H14S2 are Ca +2, Mg +2, H -1 and S -2.

Classical molecular dynamics of the melt in a learned interatomic potential, with diffusion from mean squared displacements and viscosity from the Green–Kubo relation. A melt has no memory of a polymorph, so this holds for the composition. The box holds 400 atoms for 41 ps, so the melt cannot part into two liquids or lose a gas as a real one might, and diffusion in so small a box is somewhat too slow. The nuclei are classical, and the potential has no explicit electrons.

A box of 400 atoms was melted at 1668 K and drawn out into a cube. Copies were run at 1.05, 1.2 and 1.35 times 1080 K, a working value that was set from the runs on polymorph F1 and is not a melting point. Each settled for 6 ps and was measured for 10 ps at zero pressure, and then ran for 25 ps at its mean volume with a weak thermostat. The time step was 0.8 fs.

A run is left out if it swelled to over 2.5 times the volume of the crystal at rest, as when something boils off, or if its volume drifted steadily by over 6% from the first three tenths of the measured stretch to the last three. So is any run hotter than one that swelled.

| T (K) | Volume over the crystal's | Drift (%) | Kept |
| --- | --- | --- | --- |
| 1130 | 1.25 ± 0.01 | 2.0 | yes |
| 1300 | 1.28 ± 0.01 | 1.4 | yes |
| 1460 | 1.31 ± 0.01 | -1.4 | yes |

## Density and heat capacity

The enthalpy is measured from the crystal at rest, whose volume is 12.20 Å³ per atom. Errors are from five blocks, and are doubled, since a melt's blocks are correlated. The density is 1.66054 × 15.034/V, where 15.034 is the mean atomic mass.

| T set (K) | T found (K) | Enthalpy (meV/atom) | V (Å³/atom) | Density (g/cm³) |
| --- | --- | --- | --- | --- |
| 1130 | 1134 | 422.6 ± 7.2 | 15.27 ± 0.15 | 1.635 ± 0.016 |
| 1300 | 1300 | 474.0 ± 4.4 | 15.56 ± 0.15 | 1.605 ± 0.015 |
| 1460 | 1436 | 524.6 ± 5.8 | 15.96 ± 0.15 | 1.565 ± 0.015 |

A melt that is still settling, or boiling, shows a drift. These are successive tenths of each measured stretch, as the enthalpy and V.

| Tenth | 1130 K | 1300 K | 1460 K |
| --- | --- | --- | --- |
| 1 | 404.6, 14.96 | 476.1, 15.26 | 533.2, 16.30 |
| 2 | 413.2, 15.14 | 481.0, 15.39 | 529.0, 16.08 |
| 3 | 429.9, 15.30 | 475.6, 15.54 | 529.4, 15.92 |
| 4 | 428.7, 15.34 | 467.9, 15.40 | 524.4, 15.86 |
| 5 | 423.0, 15.16 | 467.1, 15.71 | 525.8, 16.04 |
| 6 | 431.4, 15.15 | 478.2, 15.79 | 525.4, 15.95 |
| 7 | 427.8, 15.39 | 480.6, 15.64 | 516.6, 15.81 |
| 8 | 420.6, 15.38 | 477.8, 15.54 | 510.8, 15.63 |
| 9 | 422.2, 15.48 | 469.9, 15.78 | 520.4, 15.94 |
| 10 | 424.3, 15.43 | 465.4, 15.52 | 531.2, 16.04 |

A straight line's slope is Σ (T − T̄) y / Σ (T − T̄)², with the temperatures found, and its error is from the points' errors or their scatter, whichever is larger. With y = ln V the expansion is 6.57/45752 = 144 ± 46 × 10⁻⁶/K, and with y the enthalpy the heat capacity is 15413/45752 = 0.3369 meV/K per atom, or 3.91 ± 0.36 k.

## Structure

g(r) is the density of one element's atoms at a distance r from another's, over their mean density. It was gathered in steps of 0.05 Å, and is printed in steps of 0.1 Å from the first that isn't empty.

At 1130 K:

| r (Å) | H–H | H–Mg | H–S | H–Ca | Mg–Mg | Mg–S | Mg–Ca | S–S | S–Ca | Ca–Ca |
| --- | --- | --- | --- | --- | --- | --- | --- | --- | --- | --- |
| 0.75 | 0.32 | 0 | 0 | 0 | 0 | 0 | 0 | 0 | 0 | 0 |
| 0.85 | 0.02 | 0 | 0 | 0 | 0 | 0 | 0 | 0 | 0 | 0 |
| 0.95 | 0 | 0 | 0 | 0 | 0 | 0 | 0 | 0 | 0 | 0 |
| 1.05 | 0 | 0 | 0 | 0 | 0 | 0 | 0 | 0 | 0 | 0 |
| 1.15 | 0 | 0 | 0 | 0 | 0 | 0 | 0 | 0 | 0 | 0 |
| 1.25 | 0 | 0 | 0 | 0 | 0 | 0 | 0 | 0 | 0 | 0 |
| 1.35 | 0 | 0 | 0 | 0 | 0 | 0 | 0 | 0 | 0 | 0 |
| 1.45 | 0 | 0.01 | 0 | 0 | 0 | 0 | 0 | 0 | 0 | 0 |
| 1.55 | 0 | 0.21 | 0 | 0 | 0 | 0 | 0 | 0 | 0 | 0 |
| 1.65 | 0.01 | 1.41 | 0 | 0 | 0 | 0 | 0 | 0 | 0 | 0 |
| 1.75 | 0.01 | 3.62 | 0 | 0.01 | 0 | 0 | 0 | 0 | 0 | 0 |
| 1.85 | 0.05 | 4.83 | 0 | 0.18 | 0 | 0 | 0 | 0 | 0 | 0 |
| 1.95 | 0.09 | 4.41 | 0 | 0.83 | 0 | 0 | 0 | 0 | 0 | 0 |
| 2.05 | 0.21 | 3.19 | 0 | 2.04 | 0 | 0.05 | 0 | 0 | 0 | 0 |
| 2.15 | 0.37 | 2.07 | 0 | 3.16 | 0 | 0.32 | 0 | 0 | 0 | 0 |
| 2.25 | 0.69 | 1.38 | 0 | 3.54 | 0 | 1.48 | 0 | 0 | 0 | 0 |
| 2.35 | 1.01 | 0.91 | 0.01 | 3.19 | 0 | 3.50 | 0 | 0 | 0.04 | 0 |
| 2.45 | 1.37 | 0.67 | 0.04 | 2.60 | 0 | 4.83 | 0 | 0 | 0.36 | 0 |
| 2.55 | 1.63 | 0.50 | 0.07 | 1.96 | 0.02 | 4.03 | 0 | 0 | 1.39 | 0 |
| 2.65 | 1.77 | 0.41 | 0.19 | 1.45 | 0.11 | 3.04 | 0 | 0 | 3.27 | 0 |
| 2.75 | 1.87 | 0.37 | 0.44 | 1.05 | 0.40 | 2.05 | 0.04 | 0 | 4.13 | 0 |
| 2.85 | 1.79 | 0.41 | 0.75 | 0.79 | 0.62 | 1.25 | 0.13 | 0 | 4.14 | 0 |
| 2.95 | 1.67 | 0.38 | 1.08 | 0.62 | 1.08 | 0.91 | 0.37 | 0 | 3.31 | 0.03 |
| 3.05 | 1.53 | 0.42 | 1.49 | 0.54 | 1.50 | 0.53 | 0.75 | 0 | 2.39 | 0.06 |
| 3.15 | 1.28 | 0.44 | 1.81 | 0.51 | 1.58 | 0.48 | 1.48 | 0.14 | 1.58 | 0.13 |
| 3.25 | 1.15 | 0.50 | 1.96 | 0.47 | 1.93 | 0.38 | 1.98 | 0.25 | 1.19 | 0.41 |
| 3.35 | 1.03 | 0.58 | 2.01 | 0.46 | 1.82 | 0.41 | 2.36 | 0.43 | 0.85 | 0.77 |
| 3.45 | 0.95 | 0.61 | 1.94 | 0.45 | 1.90 | 0.32 | 2.44 | 0.80 | 0.63 | 1.20 |
| 3.55 | 0.92 | 0.68 | 1.71 | 0.45 | 1.64 | 0.39 | 2.44 | 1.21 | 0.49 | 1.69 |
| 3.65 | 0.87 | 0.75 | 1.55 | 0.52 | 1.49 | 0.36 | 2.38 | 1.82 | 0.48 | 2.17 |
| 3.75 | 0.84 | 0.93 | 1.33 | 0.57 | 1.34 | 0.45 | 2.05 | 2.00 | 0.37 | 2.32 |
| 3.85 | 0.84 | 0.98 | 1.17 | 0.61 | 1.13 | 0.51 | 1.88 | 2.00 | 0.35 | 2.41 |
| 3.95 | 0.88 | 1.10 | 1.05 | 0.71 | 1.01 | 0.50 | 1.75 | 2.02 | 0.37 | 2.25 |
| 4.05 | 0.88 | 1.12 | 0.93 | 0.79 | 0.97 | 0.64 | 1.44 | 1.65 | 0.39 | 2.02 |
| 4.15 | 0.87 | 1.17 | 0.83 | 0.88 | 0.80 | 0.75 | 1.16 | 1.69 | 0.43 | 1.67 |
| 4.25 | 0.89 | 1.22 | 0.86 | 1.01 | 0.77 | 0.77 | 1.02 | 1.49 | 0.43 | 1.55 |
| 4.35 | 0.91 | 1.22 | 0.82 | 1.10 | 0.68 | 0.87 | 0.93 | 1.38 | 0.51 | 1.32 |
| 4.45 | 0.89 | 1.20 | 0.82 | 1.18 | 0.66 | 1.02 | 0.78 | 1.16 | 0.54 | 1.23 |
| 4.55 | 0.92 | 1.16 | 0.83 | 1.22 | 0.72 | 1.05 | 0.72 | 0.92 | 0.68 | 0.98 |
| 4.65 | 0.93 | 1.15 | 0.87 | 1.29 | 0.67 | 1.23 | 0.65 | 0.92 | 0.77 | 0.87 |
| 4.75 | 0.95 | 1.12 | 0.88 | 1.26 | 0.71 | 1.26 | 0.63 | 0.77 | 0.88 | 0.75 |
| 4.85 | 0.95 | 1.08 | 0.88 | 1.28 | 0.79 | 1.21 | 0.61 | 0.81 | 0.94 | 0.73 |
| 4.95 | 0.96 | 1.06 | 0.90 | 1.24 | 0.71 | 1.41 | 0.61 | 0.76 | 1.09 | 0.62 |
| 5.05 | 0.98 | 1.07 | 0.91 | 1.19 | 0.76 | 1.33 | 0.63 | 0.86 | 1.22 | 0.61 |
| 5.15 | 0.99 | 1.03 | 0.92 | 1.15 | 0.80 | 1.32 | 0.67 | 0.85 | 1.26 | 0.61 |
| 5.25 | 1.02 | 1.04 | 0.91 | 1.13 | 0.81 | 1.24 | 0.66 | 0.90 | 1.27 | 0.66 |
| 5.35 | 1.01 | 1.03 | 0.93 | 1.10 | 0.81 | 1.19 | 0.71 | 0.87 | 1.30 | 0.63 |
| 5.45 | 1.03 | 1.03 | 0.94 | 1.07 | 0.95 | 1.16 | 0.73 | 0.86 | 1.29 | 0.65 |
| 5.55 | 1.03 | 0.99 | 0.98 | 1.04 | 0.93 | 1.19 | 0.81 | 0.91 | 1.21 | 0.65 |
| 5.65 | 1.04 | 1.00 | 1.01 | 1.03 | 0.97 | 1.02 | 0.79 | 0.99 | 1.20 | 0.71 |
| 5.75 | 1.01 | 0.99 | 0.98 | 1.01 | 1.05 | 1.10 | 0.89 | 1.01 | 1.16 | 0.74 |
| 5.85 | 1.02 | 0.98 | 1.02 | 1.01 | 0.97 | 1.01 | 0.96 | 0.86 | 1.15 | 0.77 |
| 5.95 | 1.04 | 0.94 | 1.05 | 0.98 | 1.11 | 1.08 | 1.04 | 0.92 | 1.07 | 0.87 |

At 1300 K:

| r (Å) | H–H | H–Mg | H–S | H–Ca | Mg–Mg | Mg–S | Mg–Ca | S–S | S–Ca | Ca–Ca |
| --- | --- | --- | --- | --- | --- | --- | --- | --- | --- | --- |
| 1.45 | 0 | 0.03 | 0 | 0 | 0 | 0 | 0 | 0 | 0 | 0 |
| 1.55 | 0.01 | 0.41 | 0 | 0 | 0 | 0 | 0 | 0 | 0 | 0 |
| 1.65 | 0.01 | 1.69 | 0 | 0 | 0 | 0 | 0 | 0 | 0 | 0 |
| 1.75 | 0.02 | 3.67 | 0 | 0.04 | 0 | 0 | 0 | 0 | 0 | 0 |
| 1.85 | 0.06 | 4.78 | 0 | 0.28 | 0 | 0 | 0 | 0 | 0 | 0 |
| 1.95 | 0.14 | 4.37 | 0 | 0.96 | 0 | 0 | 0 | 0 | 0 | 0 |
| 2.05 | 0.28 | 3.22 | 0 | 2.06 | 0 | 0.05 | 0 | 0 | 0 | 0 |
| 2.15 | 0.47 | 2.19 | 0 | 3.09 | 0 | 0.39 | 0 | 0 | 0 | 0 |
| 2.25 | 0.72 | 1.42 | 0 | 3.29 | 0 | 1.53 | 0 | 0 | 0.02 | 0 |
| 2.35 | 1.05 | 1.02 | 0.01 | 2.89 | 0 | 3.28 | 0 | 0 | 0.12 | 0 |
| 2.45 | 1.35 | 0.73 | 0.05 | 2.44 | 0.05 | 3.89 | 0 | 0 | 0.57 | 0 |
| 2.55 | 1.60 | 0.59 | 0.13 | 1.88 | 0.08 | 3.35 | 0 | 0 | 2.03 | 0 |
| 2.65 | 1.73 | 0.48 | 0.25 | 1.36 | 0.15 | 2.41 | 0.01 | 0 | 3.52 | 0 |
| 2.75 | 1.74 | 0.41 | 0.47 | 1.08 | 0.51 | 1.63 | 0.04 | 0 | 4.31 | 0 |
| 2.85 | 1.73 | 0.43 | 0.70 | 0.83 | 0.82 | 1.19 | 0.17 | 0 | 4.37 | 0 |
| 2.95 | 1.61 | 0.44 | 1.08 | 0.65 | 1.37 | 0.75 | 0.39 | 0.02 | 3.28 | 0.03 |
| 3.05 | 1.52 | 0.47 | 1.32 | 0.59 | 1.49 | 0.62 | 0.77 | 0.03 | 2.53 | 0.07 |
| 3.15 | 1.34 | 0.47 | 1.60 | 0.51 | 1.81 | 0.43 | 1.39 | 0.12 | 1.71 | 0.24 |
| 3.25 | 1.20 | 0.51 | 1.80 | 0.49 | 1.82 | 0.34 | 1.80 | 0.29 | 1.28 | 0.45 |
| 3.35 | 1.11 | 0.55 | 1.83 | 0.47 | 1.89 | 0.34 | 2.16 | 0.57 | 0.87 | 0.78 |
| 3.45 | 1.01 | 0.71 | 1.75 | 0.48 | 1.66 | 0.32 | 2.36 | 0.84 | 0.74 | 1.20 |
| 3.55 | 0.95 | 0.73 | 1.66 | 0.48 | 1.55 | 0.37 | 2.22 | 1.16 | 0.63 | 1.62 |
| 3.65 | 0.92 | 0.81 | 1.45 | 0.55 | 1.46 | 0.39 | 2.19 | 1.51 | 0.50 | 2.12 |
| 3.75 | 0.91 | 0.92 | 1.34 | 0.57 | 1.37 | 0.34 | 2.09 | 1.76 | 0.35 | 2.26 |
| 3.85 | 0.88 | 1.02 | 1.17 | 0.63 | 1.09 | 0.42 | 1.89 | 2.17 | 0.39 | 2.11 |
| 3.95 | 0.88 | 1.08 | 1.04 | 0.71 | 1.06 | 0.53 | 1.63 | 1.92 | 0.34 | 2.17 |
| 4.05 | 0.89 | 1.16 | 0.93 | 0.81 | 0.88 | 0.59 | 1.42 | 2.10 | 0.35 | 2.07 |
| 4.15 | 0.87 | 1.19 | 0.89 | 0.86 | 0.79 | 0.67 | 1.21 | 1.84 | 0.38 | 1.88 |
| 4.25 | 0.90 | 1.22 | 0.85 | 0.97 | 0.82 | 0.78 | 1.07 | 1.57 | 0.50 | 1.62 |
| 4.35 | 0.93 | 1.22 | 0.85 | 1.06 | 0.76 | 0.94 | 0.94 | 1.57 | 0.52 | 1.48 |
| 4.45 | 0.93 | 1.20 | 0.80 | 1.10 | 0.69 | 0.95 | 0.86 | 1.36 | 0.54 | 1.14 |
| 4.55 | 0.92 | 1.18 | 0.83 | 1.21 | 0.76 | 0.99 | 0.75 | 1.20 | 0.63 | 1.07 |
| 4.65 | 0.91 | 1.17 | 0.88 | 1.19 | 0.72 | 1.13 | 0.71 | 1.13 | 0.68 | 0.87 |
| 4.75 | 0.93 | 1.15 | 0.94 | 1.25 | 0.73 | 1.21 | 0.69 | 0.81 | 0.77 | 0.80 |
| 4.85 | 0.95 | 1.09 | 0.88 | 1.24 | 0.73 | 1.31 | 0.66 | 0.80 | 0.92 | 0.77 |
| 4.95 | 0.96 | 1.07 | 0.90 | 1.18 | 0.75 | 1.34 | 0.65 | 1.04 | 1.10 | 0.73 |
| 5.05 | 0.98 | 1.06 | 0.89 | 1.18 | 0.81 | 1.22 | 0.67 | 0.83 | 1.16 | 0.64 |
| 5.15 | 1.02 | 1.06 | 0.90 | 1.18 | 0.79 | 1.19 | 0.68 | 0.83 | 1.25 | 0.65 |
| 5.25 | 1.01 | 1.04 | 0.90 | 1.14 | 0.87 | 1.10 | 0.65 | 0.92 | 1.28 | 0.63 |
| 5.35 | 1.04 | 1.01 | 0.91 | 1.10 | 0.97 | 1.11 | 0.74 | 0.91 | 1.28 | 0.69 |
| 5.45 | 1.04 | 1.04 | 0.92 | 1.07 | 0.95 | 1.08 | 0.74 | 1.04 | 1.31 | 0.67 |
| 5.55 | 1.02 | 1.03 | 0.91 | 1.05 | 1.05 | 1.09 | 0.81 | 1.00 | 1.30 | 0.66 |
| 5.65 | 1.05 | 1.01 | 0.94 | 1.04 | 1.01 | 1.09 | 0.83 | 1.00 | 1.27 | 0.69 |
| 5.75 | 1.04 | 0.99 | 0.98 | 1.04 | 1.03 | 1.03 | 0.89 | 1.05 | 1.25 | 0.67 |
| 5.85 | 1.06 | 0.98 | 0.97 | 0.98 | 1.15 | 1.00 | 0.92 | 0.91 | 1.17 | 0.78 |
| 5.95 | 1.03 | 0.96 | 0.97 | 0.97 | 0.98 | 1.12 | 1.02 | 0.78 | 1.15 | 0.78 |

At 1460 K:

| r (Å) | H–H | H–Mg | H–S | H–Ca | Mg–Mg | Mg–S | Mg–Ca | S–S | S–Ca | Ca–Ca |
| --- | --- | --- | --- | --- | --- | --- | --- | --- | --- | --- |
| 0.65 | 0.15 | 0 | 0 | 0 | 0 | 0 | 0 | 0 | 0 | 0 |
| 0.75 | 0.22 | 0 | 0 | 0 | 0 | 0 | 0 | 0 | 0 | 0 |
| 0.85 | 0.18 | 0 | 0 | 0 | 0 | 0 | 0 | 0 | 0 | 0 |
| 0.95 | 0 | 0 | 0 | 0 | 0 | 0 | 0 | 0 | 0 | 0 |
| 1.05 | 0 | 0 | 0 | 0 | 0 | 0 | 0 | 0 | 0 | 0 |
| 1.15 | 0 | 0 | 0 | 0 | 0 | 0 | 0 | 0 | 0 | 0 |
| 1.25 | 0 | 0 | 0 | 0 | 0 | 0 | 0 | 0 | 0 | 0 |
| 1.35 | 0 | 0 | 0 | 0 | 0 | 0 | 0 | 0 | 0 | 0 |
| 1.45 | 0 | 0.07 | 0 | 0 | 0 | 0 | 0 | 0 | 0 | 0 |
| 1.55 | 0.01 | 0.52 | 0 | 0 | 0 | 0 | 0 | 0 | 0 | 0 |
| 1.65 | 0.01 | 1.90 | 0 | 0.01 | 0 | 0 | 0 | 0 | 0 | 0 |
| 1.75 | 0.04 | 3.63 | 0 | 0.06 | 0 | 0 | 0 | 0 | 0 | 0 |
| 1.85 | 0.07 | 4.42 | 0 | 0.37 | 0 | 0 | 0 | 0 | 0 | 0 |
| 1.95 | 0.18 | 4.11 | 0 | 1.14 | 0 | 0 | 0 | 0 | 0 | 0 |
| 2.05 | 0.27 | 3.04 | 0.01 | 2.17 | 0 | 0.06 | 0 | 0 | 0 | 0 |
| 2.15 | 0.53 | 2.03 | 0 | 2.97 | 0 | 0.59 | 0 | 0 | 0 | 0 |
| 2.25 | 0.79 | 1.46 | 0.02 | 3.07 | 0 | 1.89 | 0 | 0 | 0 | 0 |
| 2.35 | 1.02 | 1.04 | 0.04 | 2.81 | 0 | 3.45 | 0 | 0 | 0.14 | 0 |
| 2.45 | 1.31 | 0.73 | 0.05 | 2.32 | 0.01 | 3.79 | 0 | 0 | 0.72 | 0 |
| 2.55 | 1.50 | 0.65 | 0.15 | 1.81 | 0.05 | 3.20 | 0 | 0 | 2.24 | 0 |
| 2.65 | 1.60 | 0.48 | 0.28 | 1.44 | 0.24 | 2.57 | 0.02 | 0 | 3.59 | 0 |
| 2.75 | 1.72 | 0.47 | 0.54 | 1.11 | 0.46 | 1.67 | 0.07 | 0 | 4.23 | 0 |
| 2.85 | 1.66 | 0.46 | 0.77 | 0.89 | 0.77 | 1.23 | 0.18 | 0 | 3.66 | 0.01 |
| 2.95 | 1.56 | 0.44 | 1.01 | 0.70 | 1.33 | 0.78 | 0.51 | 0 | 3.08 | 0.04 |
| 3.05 | 1.47 | 0.50 | 1.38 | 0.62 | 1.45 | 0.67 | 0.83 | 0.02 | 2.24 | 0.10 |
| 3.15 | 1.33 | 0.52 | 1.46 | 0.60 | 1.70 | 0.47 | 1.32 | 0.08 | 1.76 | 0.20 |
| 3.25 | 1.23 | 0.56 | 1.71 | 0.53 | 1.73 | 0.41 | 1.73 | 0.34 | 1.28 | 0.55 |
| 3.35 | 1.11 | 0.59 | 1.74 | 0.53 | 1.75 | 0.37 | 2.01 | 0.58 | 1.00 | 0.90 |
| 3.45 | 1.02 | 0.67 | 1.75 | 0.52 | 1.62 | 0.35 | 2.21 | 0.94 | 0.80 | 1.28 |
| 3.55 | 1.00 | 0.75 | 1.54 | 0.54 | 1.77 | 0.33 | 2.39 | 1.21 | 0.60 | 1.62 |
| 3.65 | 0.95 | 0.83 | 1.40 | 0.57 | 1.49 | 0.47 | 2.11 | 1.63 | 0.51 | 1.92 |
| 3.75 | 0.91 | 0.89 | 1.34 | 0.61 | 1.34 | 0.43 | 2.06 | 1.79 | 0.45 | 2.01 |
| 3.85 | 0.89 | 0.97 | 1.22 | 0.65 | 1.13 | 0.52 | 1.80 | 1.85 | 0.43 | 2.11 |
| 3.95 | 0.88 | 1.06 | 1.08 | 0.70 | 1.10 | 0.54 | 1.63 | 1.94 | 0.41 | 2.07 |
| 4.05 | 0.88 | 1.13 | 1.02 | 0.77 | 1.00 | 0.59 | 1.47 | 2.06 | 0.44 | 1.92 |
| 4.15 | 0.91 | 1.14 | 0.94 | 0.88 | 0.88 | 0.66 | 1.27 | 1.94 | 0.44 | 1.75 |
| 4.25 | 0.91 | 1.14 | 0.87 | 0.94 | 0.85 | 0.78 | 1.09 | 1.46 | 0.46 | 1.56 |
| 4.35 | 0.91 | 1.22 | 0.93 | 1.02 | 0.77 | 0.85 | 0.95 | 1.43 | 0.49 | 1.42 |
| 4.45 | 0.91 | 1.16 | 0.88 | 1.08 | 0.72 | 0.88 | 0.88 | 1.30 | 0.51 | 1.29 |
| 4.55 | 0.92 | 1.20 | 0.91 | 1.17 | 0.76 | 1.01 | 0.78 | 1.10 | 0.70 | 1.04 |
| 4.65 | 0.91 | 1.16 | 0.86 | 1.20 | 0.66 | 1.07 | 0.75 | 1.15 | 0.71 | 0.94 |
| 4.75 | 0.93 | 1.16 | 0.90 | 1.23 | 0.72 | 1.20 | 0.74 | 0.78 | 0.78 | 0.87 |
| 4.85 | 0.95 | 1.11 | 0.93 | 1.22 | 0.71 | 1.29 | 0.70 | 0.86 | 0.98 | 0.76 |
| 4.95 | 0.97 | 1.06 | 0.91 | 1.22 | 0.78 | 1.30 | 0.69 | 0.85 | 1.09 | 0.74 |
| 5.05 | 0.98 | 1.08 | 0.94 | 1.18 | 0.75 | 1.25 | 0.71 | 0.84 | 1.15 | 0.71 |
| 5.15 | 0.97 | 1.04 | 0.94 | 1.13 | 0.80 | 1.17 | 0.67 | 0.81 | 1.18 | 0.70 |
| 5.25 | 1.00 | 1.04 | 0.90 | 1.11 | 0.79 | 1.24 | 0.70 | 0.94 | 1.27 | 0.64 |
| 5.35 | 1.01 | 1.03 | 0.95 | 1.11 | 0.85 | 1.16 | 0.75 | 0.81 | 1.24 | 0.68 |
| 5.45 | 1.01 | 1.03 | 0.95 | 1.08 | 0.90 | 1.10 | 0.76 | 0.93 | 1.22 | 0.67 |
| 5.55 | 1.03 | 1.00 | 0.95 | 1.06 | 0.94 | 1.12 | 0.78 | 0.88 | 1.17 | 0.69 |
| 5.65 | 1.03 | 0.98 | 0.93 | 1.06 | 0.98 | 1.08 | 0.80 | 0.91 | 1.29 | 0.79 |
| 5.75 | 1.02 | 0.99 | 0.99 | 1.03 | 1.06 | 1.09 | 0.88 | 0.77 | 1.21 | 0.76 |
| 5.85 | 1.04 | 0.98 | 0.98 | 1.00 | 1.02 | 1.06 | 0.92 | 0.86 | 1.21 | 0.76 |
| 5.95 | 1.02 | 0.96 | 1.02 | 0.99 | 1.09 | 1.06 | 1.01 | 0.84 | 1.14 | 0.78 |

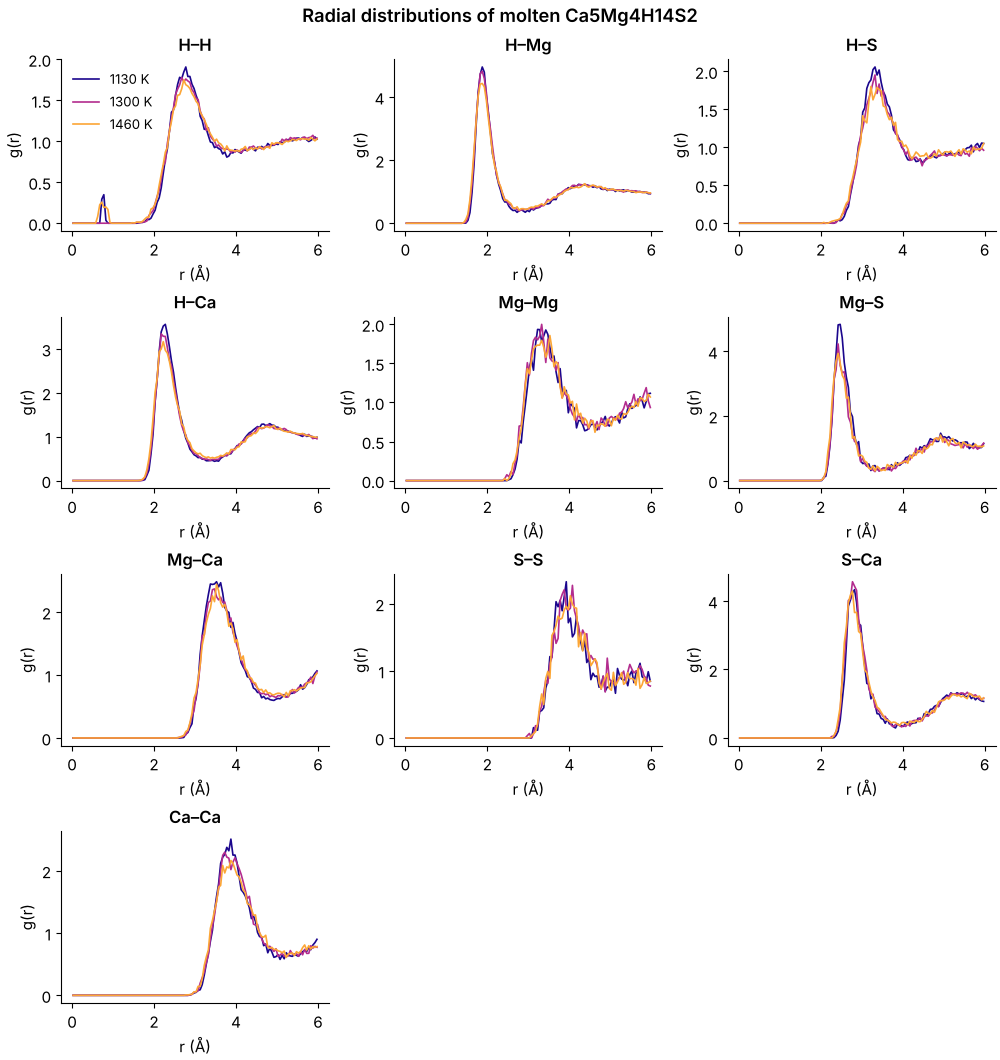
The radial distribution of each pair of elements in molten Ca5Mg4H14S2, at 1130, 1300 and 1460 K.

The number of neighbours is the integral of 4πr²ρ g(r) out to the minimum after the first peak, on the finer steps. A peak under 0.8 doesn't count, and a pair is left out unless g(r), smoothed, then falls to under 1 and under 0.6 of the peak within the range gathered.

| T (K) | Pair | Peak (Å) | Height | Minimum (Å) | Of the second round the first | Of the first round the second |
| --- | --- | --- | --- | --- | --- | --- |
| 1130 | H–H | 2.78 | 1.9 | 3.80 | 8.47 | 8.47 |
| 1300 | H–H | 2.68 | 1.8 | 4.00 | 9.67 | 9.67 |
| 1460 | H–H | 2.73 | 1.7 | 4.00 | 9.42 | 9.42 |
| 1130 | H–Mg | 1.88 | 5.0 | 2.95 | 1.34 | 4.68 |
| 1300 | H–Mg | 1.88 | 4.8 | 2.85 | 1.33 | 4.65 |
| 1460 | H–Mg | 1.88 | 4.4 | 2.90 | 1.30 | 4.54 |
| 1130 | H–S | 3.33 | 2.1 | 4.50 | 1.91 | 13.39 |
| 1300 | H–S | 3.33 | 2.0 | 4.50 | 1.81 | 12.70 |
| 1460 | H–S | 3.38 | 1.8 | 4.70 | 2.02 | 14.17 |
| 1130 | H–Ca | 2.27 | 3.6 | 3.50 | 2.41 | 6.75 |
| 1300 | H–Ca | 2.18 | 3.3 | 3.40 | 2.23 | 6.26 |
| 1460 | H–Ca | 2.23 | 3.2 | 3.45 | 2.26 | 6.33 |
| 1130 | Mg–Mg | 3.23 | 1.9 | 4.45 | 3.50 | 3.50 |
| 1300 | Mg–Mg | 3.33 | 2.0 | 4.50 | 3.60 | 3.60 |
| 1460 | Mg–Mg | 3.33 | 1.8 | 4.70 | 3.93 | 3.93 |
| 1130 | Mg–S | 2.48 | 4.8 | 3.50 | 1.06 | 2.12 |
| 1300 | Mg–S | 2.43 | 4.2 | 3.35 | 0.86 | 1.73 |
| 1460 | Mg–S | 2.43 | 3.9 | 3.50 | 0.92 | 1.84 |
| 1130 | Mg–Ca | 3.53 | 2.5 | 4.95 | 6.73 | 5.38 |
| 1300 | Mg–Ca | 3.48 | 2.4 | 4.95 | 6.56 | 5.24 |
| 1460 | Mg–Ca | 3.53 | 2.4 | 5.20 | 7.14 | 5.71 |
| 1130 | S–S | 3.93 | 2.3 | 4.95 | 2.39 | 2.39 |
| 1300 | S–S | 3.88 | 2.2 | 5.10 | 2.76 | 2.76 |
| 1460 | S–S | 4.03 | 2.1 | 5.05 | 2.54 | 2.54 |
| 1130 | S–Ca | 2.83 | 4.3 | 3.85 | 3.55 | 1.42 |
| 1300 | S–Ca | 2.78 | 4.6 | 4.00 | 3.91 | 1.56 |
| 1460 | S–Ca | 2.78 | 4.3 | 3.95 | 3.71 | 1.49 |
| 1130 | Ca–Ca | 3.88 | 2.5 | 5.10 | 7.02 | 7.02 |
| 1300 | Ca–Ca | 3.73 | 2.3 | 5.20 | 7.29 | 7.29 |
| 1460 | Ca–Ca | 3.88 | 2.2 | 5.25 | 7.20 | 7.20 |

The same integral, out to about a covalent bond's length, shows bonds between elements that were given negative nominal charges, which those charges don't allow for. The crystal's are counted for as many atoms. All runs began from one melt, so any beyond the crystal's may have formed while that was made.

| T (K) | Pair | Within (Å) | Bonds in the box |
| --- | --- | --- | --- |
| crystal at rest | H–H | 0.90 | 0.0 |
| 1130 | H–H | 0.90 | 1.0 |
| 1460 | H–H | 0.90 | 1.6 |

## Diffusion

The mean squared displacement of H, in Å²:

| Time (ps) | 1130 K | 1300 K | 1460 K |
| --- | --- | --- | --- |
| 0.1 | 0.99 | 1.32 | 1.75 |
| 0.2 | 1.54 | 2.20 | 3.01 |
| 0.3 | 2.03 | 3.03 | 4.22 |
| 0.5 | 2.96 | 4.62 | 6.55 |
| 0.7 | 3.87 | 6.19 | 8.83 |
| 1.1 | 5.64 | 9.32 | 13.32 |
| 1.7 | 8.34 | 13.90 | 20.03 |
| 2.5 | 11.84 | 20.01 | 29.03 |
| 3.8 | 17.38 | 29.57 | 43.05 |
| 5.0 | 22.56 | 38.31 | 56.19 |
| 6.2 | 27.70 | 46.37 | 68.62 |
| 7.5 | 33.24 | 55.59 | 82.35 |
| 8.8 | 39.10 | 64.35 | 96.10 |
| 10.0 | 44.21 | 73.20 | 108.76 |

The mean squared displacement of Mg, in Å²:

| Time (ps) | 1130 K | 1300 K | 1460 K |
| --- | --- | --- | --- |
| 0.1 | 0.47 | 0.58 | 0.67 |
| 0.2 | 0.78 | 1.05 | 1.27 |
| 0.3 | 1.01 | 1.43 | 1.80 |
| 0.5 | 1.41 | 2.13 | 2.77 |
| 0.7 | 1.76 | 2.77 | 3.68 |
| 1.1 | 2.42 | 3.99 | 5.47 |
| 1.7 | 3.40 | 5.73 | 8.08 |
| 2.5 | 4.68 | 8.05 | 11.39 |
| 3.8 | 6.67 | 11.55 | 16.80 |
| 5.0 | 8.50 | 14.54 | 21.62 |
| 6.2 | 10.37 | 17.85 | 26.87 |
| 7.5 | 12.37 | 20.88 | 32.31 |
| 8.8 | 14.49 | 24.67 | 37.92 |
| 10.0 | 16.27 | 26.81 | 43.35 |

The mean squared displacement of S, in Å²:

| Time (ps) | 1130 K | 1300 K | 1460 K |
| --- | --- | --- | --- |
| 0.1 | 0.36 | 0.43 | 0.52 |
| 0.2 | 0.60 | 0.75 | 0.99 |
| 0.3 | 0.78 | 1.01 | 1.40 |
| 0.5 | 1.10 | 1.47 | 2.20 |
| 0.7 | 1.38 | 1.90 | 2.97 |
| 1.1 | 1.91 | 2.72 | 4.49 |
| 1.7 | 2.78 | 3.92 | 6.74 |
| 2.5 | 3.88 | 5.45 | 9.75 |
| 3.8 | 5.78 | 7.96 | 14.55 |
| 5.0 | 7.32 | 10.24 | 18.91 |
| 6.2 | 9.22 | 12.53 | 23.14 |
| 7.5 | 10.97 | 15.00 | 27.18 |
| 8.8 | 12.55 | 17.55 | 31.11 |
| 10.0 | 14.18 | 19.19 | 34.14 |

The mean squared displacement of Ca, in Å²:

| Time (ps) | 1130 K | 1300 K | 1460 K |
| --- | --- | --- | --- |
| 0.1 | 0.37 | 0.45 | 0.53 |
| 0.2 | 0.66 | 0.84 | 1.04 |
| 0.3 | 0.83 | 1.10 | 1.44 |
| 0.5 | 1.13 | 1.58 | 2.16 |
| 0.7 | 1.40 | 2.01 | 2.82 |
| 1.1 | 1.91 | 2.85 | 4.11 |
| 1.7 | 2.69 | 4.19 | 6.02 |
| 2.5 | 3.74 | 5.88 | 8.56 |
| 3.8 | 5.53 | 8.54 | 12.73 |
| 5.0 | 7.15 | 10.99 | 16.44 |
| 6.2 | 8.82 | 13.47 | 19.98 |
| 7.5 | 10.72 | 15.95 | 23.70 |
| 8.8 | 12.38 | 18.66 | 27.30 |
| 10.0 | 13.74 | 21.04 | 29.92 |

D is a sixth of the slope between a tenth and four tenths of the run, with an error from resampling the atoms. The table has it in 10⁻⁵ cm²/s, which is a tenth of an Å²/ps.

| Element | 1130 K | 1300 K | 1460 K |
| --- | --- | --- | --- |
| H | 7.20 ± 0.33 | 11.73 ± 0.52 | 17.69 ± 0.72 |
| Mg | 2.58 ± 0.19 | 4.23 ± 0.33 | 7.09 ± 0.57 |
| S | 2.29 ± 0.24 | 3.10 ± 0.33 | 5.45 ± 0.35 |
| Ca | 2.25 ± 0.17 | 3.37 ± 0.26 | 4.78 ± 0.41 |

## Viscosity

The viscosity is V/kT times the integral of a shear stress's correlation with itself. Five independent shear stresses were followed, each in two halves of the run, and the error is the standard error of those ten. The table has the integral in mPa s against its upper limit.

| Limit (ps) | 1130 K | 1300 K | 1460 K |
| --- | --- | --- | --- |
| 0.2 | 1.77 ± 0.09 | 1.51 ± 0.13 | 1.13 ± 0.09 |
| 0.4 | 2.25 ± 0.21 | 1.91 ± 0.17 | 1.34 ± 0.16 |
| 0.6 | 2.64 ± 0.36 | 2.01 ± 0.19 | 1.45 ± 0.17 |
| 0.8 | 2.89 ± 0.47 | 1.99 ± 0.31 | 1.44 ± 0.19 |
| 1.0 | 3.00 ± 0.54 | 1.77 ± 0.40 | 1.38 ± 0.22 |
| 1.2 | 2.96 ± 0.67 | 1.64 ± 0.44 | 1.22 ± 0.24 |
| 1.4 | 2.97 ± 0.75 | 1.61 ± 0.48 | 1.11 ± 0.25 |
| 1.6 | 3.15 ± 0.74 | 1.63 ± 0.53 | 1.16 ± 0.27 |
| 1.8 | 3.40 ± 0.73 | 1.66 ± 0.56 | 1.36 ± 0.31 |
| 2.0 | 3.75 ± 0.72 | 1.67 ± 0.59 | 1.33 ± 0.31 |
| 2.2 | 3.84 ± 0.75 | 1.63 ± 0.64 | 1.33 ± 0.26 |
| 2.4 | 3.90 ± 0.80 | 1.62 ± 0.70 | 1.29 ± 0.24 |
| 2.6 | 3.84 ± 0.88 | 1.79 ± 0.74 | 1.19 ± 0.26 |
| 2.8 | 3.82 ± 0.91 | 1.91 ± 0.77 | 1.02 ± 0.28 |
| 3.0 | 3.79 ± 0.99 | 1.92 ± 0.79 | 1.00 ± 0.31 |
| 3.2 | 3.61 ± 1.10 | 2.08 ± 0.82 | 1.01 ± 0.34 |
| 3.4 | 3.60 ± 1.19 | 2.40 ± 0.82 | 1.01 ± 0.39 |
| 3.6 | 3.78 ± 1.26 | 2.46 ± 0.84 | 0.91 ± 0.42 |
| 3.8 | 3.82 ± 1.37 | 2.48 ± 0.82 | 0.84 ± 0.41 |
| 4.0 | 3.90 ± 1.44 | 2.44 ± 0.82 | 0.90 ± 0.36 |

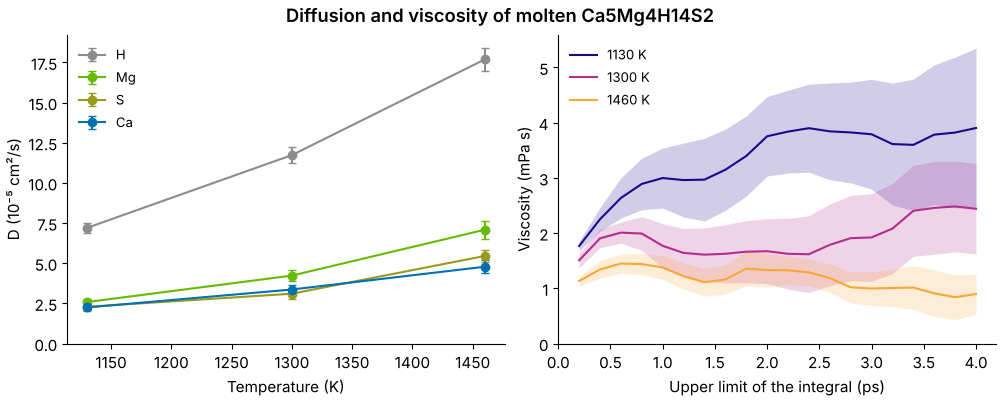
Each element's diffusion coefficient in molten Ca5Mg4H14S2 against temperature (left), and the Green–Kubo integral of its shear stress with its standard error (right). Its noise grows with the limit, so a viscosity is read from the first stretch that rises by under 15%, if there is one, and leaves out any later drift.

Noise grows with the limit, so the value taken is the mean over the first stretch, from 0.6, 1, 1.4 or 2 ps to twice that, in which the integral rises by under 15%. Half that stretch's change is added to its error in quadrature. Failing such a stretch the last is used, and gives only a lower limit if the rise is larger than the error. At 1130 K it is 2.87 ± 0.54 mPa s, from 0.6 to 1.2 ps. At 1300 K it is 1.85 ± 0.38 mPa s, from 0.6 to 1.2 ps. At 1460 K it is 1.37 ± 0.24 mPa s, from 0.6 to 1.2 ps.
